# Growing a film: the amorphous limit and substrates: AcV9Sn2, polymorph F1

AcV9Sn2 is treated as an alloy, with no charges.

Five copies of S1, of 96 atoms each, were melted in the learned potential at 3200 K, which is superheated and no melting point, and held there for 4 ps. Each liquid was relaxed as it stood, and also cooled from 2400 to 640 K at 110 K/ps and then relaxed.

To melt it, the crystal was expanded and heated in steps. The slowest element's mean square displacement in each step, as the median of the five, and then in each held liquid over its second half:
```
1200 K  0.16 Å²
1600 K  0.33 Å²
2000 K  0.70 Å²
2500 K  3.04 Å²
3200 K  6.92 Å²
in the liquids: 5.4 11.4 11.2 8.0 7.5 Å²
```

Energies in meV/atom at 0 K. Strongest Bragg peak (S1 has 1.00; above 0.5 not counted as a glass).
```
melt  quench   E - E(S1)  V/V(S1)  Bragg peak
   1  at once     +233.9     1.02        0.22
   2  at once     +211.6     1.02        0.19
   3  at once     +284.4     1.01        0.17
   4  at once     +229.6     1.01        0.23
   5  at once     +231.0     1.01        0.17
   1  cooled      +201.0     1.00        0.21
   2  cooled      +165.4     1.01        0.24
   3  cooled      +191.7     1.00        0.17
   4  cooled      +189.2     1.01        0.32
   5  cooled      +174.3     1.00        0.16
at once: 5 glasses, lowest +211.6, mean +238.1, standard deviation 27.3
cooled: 5 glasses, lowest +165.4, mean +184.3, standard deviation 14.3
```

The samples are small and were cooled in picoseconds, so a real amorphous film would lie lower, and the limit is an upper bound. The standard deviation is between melts, and leaves out the error of the potential. Only lattices were compared, with nothing calculated of the interface or of reactions at it. Matches in large cells often arise by chance.

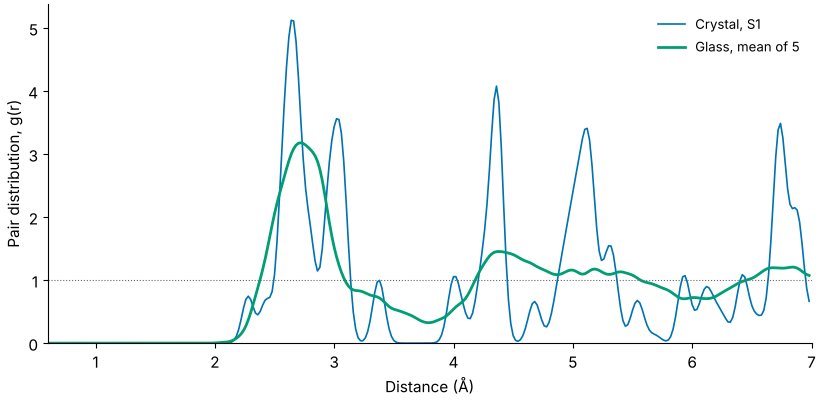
The pair distribution of all atoms in S1 and in the cooled glasses, broadened by 0.05 Å.

Each close polymorph's matches follow. Planes are indexed in the conventional cell on the first line, and a positive strain stretches the film.

```
F1: P-3m1, a b c 4.373 4.373 13.083, angles 90.0 90.0 120.0, from DFT, at this ordering's positions with shared sites taken as one
substrate  face        film plane  cells, film:substrate  area (Å²)  film's strains (%)
Cu         (1 1 1)     (0 0 1)                       1:3       16.5  -0.27 -0.27
BaF2       (1 1 1)     (0 0 1)                       1:1       16.5  -0.30 -0.30
KCl        (0 0 1)     (1 0 0)                       1:3       58.2  +1.02 +0.75
TiO2       (1 1 0)     (1 0 0)                       2:6      114.8  +1.23 -0.93
LiF        (0 0 1)     (1 0 0)                      2:15      118.6  +1.96 +1.68
MgO        (1 1 1)     (1 0 0)                      2:15      113.8  +1.55 -2.02
substrates that match: 10 of 29, the first 6 shown
```

Those substrates' conventional cells, in Å, as relaxed in r²SCAN+rVV10:
```
Cu       Fm-3m     3.561 3.561 3.561
BaF2     Fm-3m     6.166 6.166 6.166
KCl      Fm-3m     6.230 6.230 6.230
TiO2     P4_2/mnm  4.583 4.583 2.951
LiF      Fm-3m     3.977 3.977 3.977
MgO      Fm-3m     4.187 4.187 4.187
```
